# Growing a film: the amorphous limit and substrates: Be3V3Cu2IO12, polymorph S1

The nominal charges in Be3V3Cu2IO12 are Be +2, V +5, Cu +2, I -1 and O -2.

Five copies of S1, of 126 atoms each, were melted in the learned potential at 3200 K, which is superheated and no melting point, and held there for 8 ps. Each liquid was relaxed as it stood, and also cooled from 2400 to 640 K at 55 K/ps and then relaxed.

To melt it, the crystal was expanded and heated in steps. The slowest element's mean square displacement in each step, as the median of the five, and then in each held liquid over its second half:
```
1200 K  0.20 Å²
1600 K  0.36 Å²
2000 K  1.05 Å²
2500 K  3.98 Å²
3200 K  10.20 Å²
in the liquids: 15.7 18.3 21.0 16.2 13.8 Å²
```

Energies in meV/atom at 0 K. Strongest Bragg peak (S1 has 0.66; above 0.5 not counted as a glass). Share of the nominal anions bonded to another one.
```
melt  quench   E - E(S1)  V/V(S1)  Bragg peak  paired anions
   1  at once     +147.1     1.11        0.13           0.12
   2  at once     +163.6     1.12        0.20           0.06
   3  at once     +162.6     1.21        0.13           0.13
   4  at once     +181.4     1.18        0.12           0.13
   5  at once     +134.4     1.07        0.16           0.13
   1  cooled       +83.3     1.06        0.23           0.09
   2  cooled      +104.1     1.14        0.17           0.10
   3  cooled      +102.5     1.15        0.18           0.05
   4  cooled      +102.3     1.12        0.13           0.12
   5  cooled       +80.7     1.09        0.25           0.10
at once: 5 glasses, lowest +134.4, mean +157.8, standard deviation 17.9
cooled: 5 glasses, lowest +80.7, mean +94.6, standard deviation 11.5
```

The samples are small and were cooled in picoseconds, so a real amorphous film would lie lower, and the limit is an upper bound. The standard deviation is between melts, and leaves out the error of the potential. Only lattices were compared, with nothing calculated of the interface or of reactions at it. Matches in large cells often arise by chance. The glasses have more bonds between anions than the crystal, so they aren't quite the same compound in another arrangement.

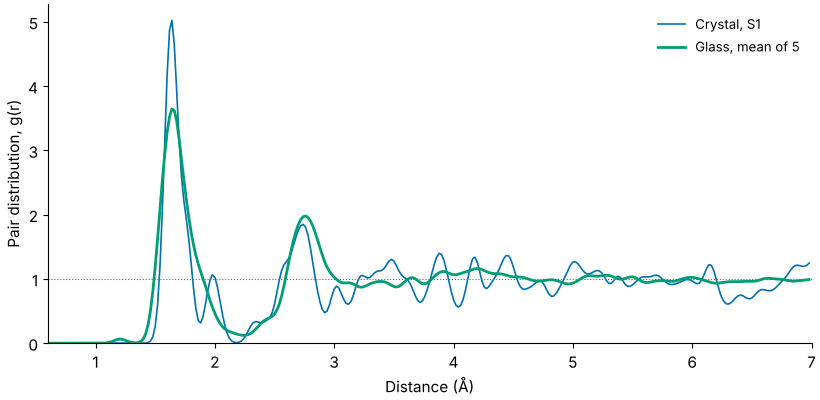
The pair distribution of all atoms in S1 and in the cooled glasses, broadened by 0.05 Å.

Each close polymorph's matches follow. Planes are indexed in the conventional cell on the first line, and a positive strain stretches the film.

```
S1: P4_2, a b c 7.835 7.835 9.222, angles 90.0 90.0 90.0, from DFT
substrate  face        film plane  cells, film:substrate  area (Å²)  film's strains (%)
NdGaO3     (1 0 1)     (0 0 1)                       1:1       59.6  -1.33 -1.58
GaP        (0 0 1)     (0 0 1)                       1:4       59.2  -1.82 -1.82
Si         (0 0 1)     (0 0 1)                       1:4       59.1  -1.91 -1.91
CaF2       (0 0 1)     (0 0 1)                       1:4       58.6  -2.30 -2.30
NaCl       (0 0 1)     (0 0 1)                       1:4       61.6  +0.20 +0.20
substrates that match: 13 of 29, the first 6 shown
```

```
S2: P1, a b c 8.084 8.185 9.164, angles 88.1 89.5 88.3, from DFT
substrate  face        film plane  cells, film:substrate  area (Å²)  film's strains (%)
MgAl2O4    (0 0 1)     (0 0 1)                       1:2       65.0  +0.74 -2.40
CdTe       (1 1 1)     (0 1 0)                       1:4       73.7  +0.78 -1.28
Ge         (0 0 1)     (0 1 1)                       1:6       95.9  -0.24 -1.54
GaAs       (0 0 1)     (0 1 1)                       1:6       95.7  -0.33 -1.62
KTaO3      (0 0 1)     (0 1 1)                       1:6       95.1  -0.65 -1.94
LiF        (0 0 1)     (0 1 1)                      1:12       94.9  -0.77 -2.06
substrates that match: 8 of 29, the first 6 shown
```

```
S3: P1, a b c 8.113 8.351 9.093, angles 88.3 87.9 86.8, from DFT
substrate  face        film plane  cells, film:substrate  area (Å²)  film's strains (%)
CdTe       (1 1 1)     (0 1 0)                       1:4       73.7  +2.40 -2.36
MgO        (1 1 0)     (1 0 0)                       1:6       74.4  +0.93 -2.93
InP        (1 1 0)     (1 0 1)                       1:4       98.0  +0.06 -1.91
Ge         (0 0 1)     (0 1 1)                       1:6       95.9  -0.92 -1.92
GaAs       (0 0 1)     (0 1 1)                       1:6       95.7  -1.01 -2.00
KTaO3      (0 0 1)     (0 1 1)                       1:6       95.1  -1.33 -2.32
substrates that match: 7 of 29, the first 6 shown
```

```
S7: P1, a b c 7.897 7.982 9.189, angles 91.4 90.4 91.8, from DFT
substrate  face        film plane  cells, film:substrate  area (Å²)  film's strains (%)
LiF        (0 0 1)     (0 0 1)                       1:8       63.3  +1.89 -1.44
KTaO3      (0 0 1)     (0 0 1)                       1:4       63.4  +2.01 -1.33
GaAs       (0 0 1)     (0 0 1)                       1:4       63.8  +2.34 -1.01
Ge         (0 0 1)     (0 0 1)                       1:4       63.9  +2.43 -0.92
NaCl       (0 0 1)     (0 0 1)                       1:4       61.6  +0.56 -2.73
substrates that match: 7 of 29, the first 6 shown
```

```
S9: P1, a b c 7.864 8.531 8.953, angles 89.0 89.7 90.0, from DFT
substrate  face        film plane  cells, film:substrate  area (Å²)  film's strains (%)
MgO        (1 1 0)     (1 0 0)                       1:6       74.4  -0.33 -2.30
BaF2       (0 0 1)     (1 0 0)                       1:4       76.0  +2.37 -2.74
SrTiO3     (0 0 1)     (1 0 0)                       1:5       75.9  +2.30 -2.80
Ge         (0 0 1)     (0 1 1)                       1:6       95.9  +1.69 -2.19
GaAs       (0 0 1)     (0 1 1)                       1:6       95.7  +1.60 -2.27
KTaO3      (0 0 1)     (0 1 1)                       1:6       95.1  +1.27 -2.58
substrates that match: 8 of 29, the first 6 shown
```

```
S4: P1, a b c 8.052 8.365 9.103, angles 87.8 89.5 88.8, from DFT
substrate  face        film plane  cells, film:substrate  area (Å²)  film's strains (%)
CdTe       (1 1 1)     (0 1 0)                       1:4       73.7  +1.41 -0.84
Ge         (0 0 1)     (0 1 1)                       1:6       95.9  -0.44 -1.34
GaAs       (0 0 1)     (0 1 1)                       1:6       95.7  -0.52 -1.42
KTaO3      (0 0 1)     (0 1 1)                       1:6       95.1  -0.84 -1.74
LiF        (0 0 1)     (0 1 1)                      1:12       94.9  -0.96 -1.86
MgO        (1 1 0)     (1 0 1)                       1:8       99.2  +0.33 -2.39
substrates that match: 7 of 29, the first 6 shown
```

```
S11: P1, a b c 8.237 8.539 9.204, angles 88.0 87.1 89.3, from DFT
substrate  face        film plane  cells, film:substrate  area (Å²)  film's strains (%)
MgO        (0 0 1)     (0 0 1)                       1:8       70.1  +1.76 -2.03
LiF        (0 0 1)     (0 0 1)                       1:9       71.2  +2.53 -1.29
InP        (0 0 1)     (0 0 1)                       1:4       69.3  +1.18 -2.60
substrates that match: 3 of 29
```

```
S6: P1, a b c 8.319 8.455 9.196, angles 92.1 92.6 90.4, from DFT
substrate  face        film plane  cells, film:substrate  area (Å²)  film's strains (%)
MgO        (0 0 1)     (0 0 1)                       1:8       70.1  +0.73 -1.04
LiF        (0 0 1)     (0 0 1)                       1:9       71.2  +1.49 -0.29
InP        (0 0 1)     (0 0 1)                       1:4       69.3  +0.14 -1.61
CaF2       (0 0 1)     (0 0 1)                       1:5       73.2  +2.95 +1.15
Al2O3      (1 1 -2 0)  (0 1 1)                       1:3      106.6  +2.47 -1.64
substrates that match: 5 of 29
```

```
S19: P1, a b c 8.292 8.617 9.109, angles 88.2 88.0 88.3, from DFT
substrate  face        film plane  cells, film:substrate  area (Å²)  film's strains (%)
LiF        (0 0 1)     (0 0 1)                       1:9       71.2  +2.27 -2.56
InP        (0 0 1)     (0 1 1)                       1:6      104.0  +1.24 +0.32
MgO        (0 0 1)     (0 1 1)                      1:12      105.2  +1.82 +0.90
BaF2       (1 1 0)     (1 0 1)                       1:4      107.5  +1.93 +1.16
substrates that match: 4 of 29
```

```
S12: P1, a b c 8.305 8.667 9.134, angles 88.5 87.8 89.3, from DFT
substrate  face        film plane  cells, film:substrate  area (Å²)  film's strains (%)
LiF        (0 0 1)     (0 0 1)                       1:9       71.2  +1.67 -2.74
MgO        (1 1 0)     (0 0 1)                       1:6       74.4  +2.68 +0.62
InP        (0 0 1)     (0 1 1)                       1:6      104.0  +1.39 -0.64
BaF2       (1 1 0)     (1 0 1)                       1:4      107.5  +2.10 +0.39
Al2O3      (1 1 -2 0)  (0 1 -1)                      1:3      106.6  +2.61 -1.83
substrates that match: 5 of 29
```

```
S5: P1, a b c 8.078 8.416 9.141, angles 88.6 89.0 88.3, from the potential
substrate  face        film plane  cells, film:substrate  area (Å²)  film's strains (%)
CdTe       (1 1 1)     (0 1 0)                       1:4       72.5  +0.39 -2.21
MgO        (1 1 0)     (1 0 1)                       1:8       99.1  -0.56 -2.16
GaAs       (0 0 1)     (0 1 1)                       1:6       95.7  -1.01 -2.47
Ge         (0 0 1)     (0 1 1)                       1:6       95.6  -1.05 -2.50
InP        (0 0 1)     (0 1 1)                       1:6      102.9  +2.65 +1.15
KTaO3      (0 0 1)     (0 1 1)                       1:6       94.9  -1.43 -2.87
substrates that match: 6 of 29
```

Those substrates' conventional cells, in Å, as relaxed in r²SCAN+rVV10:
```
NdGaO3   Pnma      5.504 7.711 5.429
GaP      F-43m     5.439 5.439 5.439
Si       Fd-3m     5.434 5.434 5.434
CaF2     Fm-3m     5.413 5.413 5.413
NaCl     Fm-3m     5.551 5.551 5.551
MgAl2O4  Fd-3m     8.064 8.064 8.064
CdTe     F-43m     6.523 6.523 6.523
Ge       Fd-3m     5.654 5.654 5.654
GaAs     F-43m     5.649 5.649 5.649
KTaO3    Pm-3m     3.982 3.982 3.982
LiF      Fm-3m     3.977 3.977 3.977
MgO      Fm-3m     4.187 4.187 4.187
InP      F-43m     5.887 5.887 5.887
BaF2     Fm-3m     6.166 6.166 6.166
SrTiO3   Pm-3m     3.897 3.897 3.897
Al2O3    R-3c      4.750 4.750 12.962
```

Those substrates' conventional cells, in Å, as relaxed in the learned potential:
```
CdTe     F-43m     6.469 6.469 6.469
MgO      Fm-3m     4.185 4.185 4.185
GaAs     F-43m     5.648 5.648 5.648
Ge       Fd-3m     5.646 5.646 5.646
InP      F-43m     5.857 5.857 5.857
KTaO3    Pm-3m     3.977 3.977 3.977
```
